# Piezoelectricity, polarisation and second harmonics: Mn3VSb3O13, polymorph F3

The nominal charges in Mn3VSb3O13 are Mn +2, V +5, Sb +5 and O -2.

The state of this polymorph that was run is F3-1.

## Strained cells

The point group 1 has no inversion centre, so a strain can polarise the crystal. The relaxed cell was strained in each of the six ways, in both senses, with the atoms held at their fractional places. Each cell gave its polarisation as a Berry phase, its stress and its forces, in r²SCAN+rVV10 with a Hubbard U of 4.57 eV on Mn and 5.28 eV on V in our DFT code, on a mesh of 7×7×4 k-points. Shears are engineering strains, and a positive stress is a tension. The phases are along the cell's three vectors, in cycles, and only their changes mean anything. For each cell our DFT code printed the axis, the mesh, and the electronic, ionic and total phases, and returned the stress in GPa, as xx, yy, zz, yz, xz and xy, and the forces in eV/Å:

```
strain xx +1%
b1 7×7×4 0.43107729 88.84902573 89.28010302
b2 7×7×4 0.32415522 93.30530875 93.62946397
b3 7×7×4 -0.58098988 80.55210840 79.97111852
stress 3.2218 1.1498 1.3090 -0.1025 -0.2095 0.0592
O1 0.11743 -0.03350 0.00413
O2 0.11546 -0.00651 -0.03076
O3 -0.04662 0.04398 -0.04987
O4 -0.14935 -0.02054 -0.03712
O5 0.27072 0.05662 -0.14023
O6 -0.05024 -0.00225 0.01213
O7 0.15728 0.02354 0.04677
O8 0.08229 0.02485 -0.03327
O9 -0.08195 0.04098 -0.04156
O10 -0.06114 -0.03002 -0.00105
O11 -0.13316 0.03778 0.03217
O12 -0.09521 -0.03398 0.02326
O13 0.05382 -0.04195 0.04681
V1 -0.26893 0.02631 0.20992
Mn1 0.02065 0.01110 0.02079
Mn2 0.11115 -0.02852 -0.05757
Mn3 0.01995 0.00763 -0.06418
Sb1 -0.02874 -0.09087 0.03231
Sb2 -0.05890 0.00962 -0.05613
Sb3 0.02547 0.00574 0.08347

strain xx -1%
b1 7×7×4 0.43005136 88.84902573 89.27907709
b2 7×7×4 0.32184073 93.30530875 93.62714948
b3 7×7×4 -0.58219223 80.55210840 79.96991617
stress -3.3900 -1.2658 -1.4430 0.1163 0.2372 -0.0813
O1 -0.11629 0.03553 -0.00581
O2 -0.11690 0.00543 0.03007
O3 0.05612 -0.05066 0.05726
O4 0.15841 0.02139 0.03956
O5 -0.29802 -0.06439 0.15762
O6 0.05169 0.00077 -0.01187
O7 -0.16306 -0.02711 -0.04967
O8 -0.08369 -0.02496 0.03335
O9 0.08241 -0.04072 0.04350
O10 0.06551 0.03538 -0.00115
O11 0.13977 -0.03965 -0.04183
O12 0.09627 0.03627 -0.02384
O13 -0.06508 0.04964 -0.05618
V1 0.29131 -0.02626 -0.22937
Mn1 -0.01952 -0.01259 -0.02323
Mn2 -0.11636 0.03133 0.06853
Mn3 -0.02089 -0.00947 0.06972
Sb1 0.02632 0.09585 -0.03108
Sb2 0.06457 -0.01145 0.06340
Sb3 -0.03258 -0.00431 -0.08898

strain yy +1%
b1 7×7×4 0.42983100 88.84902573 89.27885673
b2 7×7×4 0.32258022 93.30530875 93.62788897
b3 7×7×4 -0.58201374 80.55210840 79.97009466
stress 1.1499 3.3879 1.1258 -0.0488 -0.0218 -0.0306
O1 0.12201 -0.19622 0.03656
O2 0.03989 -0.07732 0.01227
O3 0.00647 0.04546 0.01075
O4 -0.05714 -0.04098 0.00482
O5 0.03868 0.07100 -0.03211
O6 0.00522 0.01833 0.00811
O7 0.05991 0.04610 -0.00591
O8 0.05110 0.06814 0.00251
O9 -0.07117 0.02254 -0.04742
O10 -0.00801 -0.05567 -0.01548
O11 -0.08847 0.17355 -0.01486
O12 -0.05280 -0.05259 0.00868
O13 0.01293 -0.01369 0.01666
V1 0.01808 -0.05658 -0.11139
Mn1 0.01054 -0.05058 -0.01390
Mn2 -0.00950 -0.02728 0.02717
Mn3 -0.00942 0.01617 0.03367
Sb1 -0.04692 0.11785 0.10042
Sb2 0.01409 0.03871 0.15504
Sb3 -0.03549 -0.04693 -0.17559

strain yy -1%
b1 7×7×4 0.43135957 88.84902573 89.28038530
b2 7×7×4 0.32333141 93.30530875 93.62864016
b3 7×7×4 -0.58122999 80.55210840 79.97087841
stress -1.2665 -3.6353 -1.2324 0.0656 0.0217 0.0446
O1 -0.13093 0.22212 -0.04260
O2 -0.04817 0.08750 -0.01565
O3 -0.00737 -0.04151 -0.00942
O4 0.06967 0.04877 -0.00603
O5 -0.04438 -0.08051 0.03684
O6 -0.00320 -0.01681 -0.00951
O7 -0.06930 -0.05710 0.00730
O8 -0.06243 -0.08129 -0.00123
O9 0.07654 -0.02494 0.05126
O10 0.00913 0.05611 0.01709
O11 0.10012 -0.18702 0.01423
O12 0.06255 0.06528 -0.01056
O13 -0.01480 0.00929 -0.02183
V1 -0.01813 0.05492 0.11590
Mn1 -0.01149 0.05523 0.01688
Mn2 0.01217 0.03001 -0.02426
Mn3 0.01154 -0.02154 -0.03718
Sb1 0.04877 -0.12952 -0.10455
Sb2 -0.01891 -0.04195 -0.16644
Sb3 0.03862 0.05295 0.18975

strain zz +1%
b1 7×7×4 0.43127676 88.84902573 89.28030249
b2 7×7×4 0.32318726 93.30530875 93.62849602
b3 7×7×4 -0.58062286 80.55210840 79.97148555
stress 1.3149 1.1334 3.0307 0.0512 -0.0330 0.0100
O1 0.08249 0.02822 0.12745
O2 0.00842 0.00873 -0.00750
O3 -0.01969 0.04275 0.06228
O4 -0.02071 0.02421 -0.03801
O5 0.08307 0.01640 -0.05484
O6 -0.04037 0.00002 0.03126
O7 0.02106 -0.03005 0.02773
O8 0.03819 -0.02581 -0.12958
O9 -0.07010 -0.01050 -0.15656
O10 0.02357 -0.03518 -0.11804
O11 -0.00066 0.03739 0.11826
O12 -0.03490 0.02270 0.10494
O13 0.03124 -0.05261 -0.02450
V1 -0.08170 -0.06340 -0.01640
Mn1 0.03448 0.02078 -0.01708
Mn2 0.01867 0.02890 0.01751
Mn3 -0.03848 -0.03526 0.05106
Sb1 -0.00775 0.01358 -0.00418
Sb2 -0.01404 -0.00427 -0.00339
Sb3 -0.01281 0.01339 0.02959

strain zz -1%
b1 7×7×4 0.42991495 88.84902573 89.27894068
b2 7×7×4 0.32270600 93.30530875 93.62801475
b3 7×7×4 -0.58261433 80.55210840 79.96949407
stress -1.4370 -1.2245 -3.2574 -0.0917 0.0269 -0.0185
O1 -0.08682 -0.03593 -0.13967
O2 -0.01292 -0.01121 0.00934
O3 0.02008 -0.04928 -0.07109
O4 0.02750 -0.02917 0.04262
O5 -0.09066 -0.01930 0.05519
O6 0.05179 -0.00099 -0.03294
O7 -0.02426 0.03277 -0.03131
O8 -0.04364 0.03201 0.14227
O9 0.07397 0.01927 0.16832
O10 -0.02712 0.04151 0.12521
O11 -0.00174 -0.04041 -0.13367
O12 0.03883 -0.02748 -0.11620
O13 -0.03345 0.06102 0.02936
V1 0.08838 0.06439 0.02233
Mn1 -0.03595 -0.02388 0.01861
Mn2 -0.01708 -0.02959 -0.01379
Mn3 0.04358 0.03759 -0.05623
Sb1 0.00484 -0.01334 0.00513
Sb2 0.01092 0.00673 0.00183
Sb3 0.01375 -0.01473 -0.02531

strain yz +2%
b1 7×7×4 0.43007847 88.84902573 89.27910420
b2 7×7×4 0.32180776 93.30530875 93.62711651
b3 7×7×4 -0.57994167 80.55210840 79.97216673
stress -0.2695 -0.2069 0.0792 2.3631 0.0929 0.0582
O1 -0.05395 0.12215 0.04165
O2 -0.07214 0.00441 0.02366
O3 0.09470 0.02804 0.14436
O4 0.06640 0.00582 0.04267
O5 -0.05277 -0.04969 0.05522
O6 -0.06355 0.01869 0.02271
O7 -0.07433 -0.00447 -0.06314
O8 0.01575 -0.03440 -0.03549
O9 -0.01329 -0.12267 -0.04565
O10 0.07660 -0.04715 -0.10897
O11 0.07289 -0.00689 0.11505
O12 -0.01542 0.04826 0.02686
O13 -0.12582 0.01704 -0.17277
V1 0.10099 -0.24882 -0.08801
Mn1 0.02243 -0.08302 0.03725
Mn2 0.00170 0.07538 0.09227
Mn3 -0.04131 0.10101 -0.06234
Sb1 0.01257 0.20645 -0.07039
Sb2 0.15224 0.32681 -0.02926
Sb3 -0.10369 -0.35695 0.07429

strain yz -2%
b1 7×7×4 0.43100725 88.84902573 89.28003298
b2 7×7×4 0.32402212 93.30530875 93.62933087
b3 7×7×4 -0.58326842 80.55210840 79.96883998
stress 0.1674 0.0210 -0.2055 -2.3816 -0.1062 -0.0677
O1 0.05111 -0.12576 -0.05172
O2 0.05962 -0.00315 -0.02099
O3 -0.09420 -0.03764 -0.14833
O4 -0.05529 -0.00769 -0.04065
O5 0.04624 0.04337 -0.05045
O6 0.07664 -0.01819 -0.02510
O7 0.06624 0.00405 0.05995
O8 -0.02083 0.04261 0.04513
O9 0.01796 0.13320 0.05754
O10 -0.07860 0.05510 0.11307
O11 -0.07181 -0.00159 -0.12447
O12 0.02078 -0.05439 -0.03556
O13 0.12204 -0.00830 0.17505
V1 -0.09874 0.24459 0.09010
Mn1 -0.02206 0.07930 -0.03399
Mn2 0.00418 -0.07608 -0.09332
Mn3 0.04501 -0.09831 0.05788
Sb1 -0.01560 -0.20283 0.06665
Sb2 -0.15582 -0.32061 0.01407
Sb3 0.10313 0.35232 -0.05488

strain xz +2%
b1 7×7×4 0.43370640 88.84902573 89.28273213
b2 7×7×4 0.32037581 93.30530875 93.62568456
b3 7×7×4 -0.58075097 80.55210840 79.97135743
stress -0.5760 -0.0941 -0.1747 0.1057 3.0647 -0.2074
O1 0.02900 -0.04278 0.21085
O2 -0.08442 -0.07289 0.07056
O3 -0.09025 0.12008 -0.03224
O4 -0.09495 0.06349 -0.10445
O5 -0.32729 -0.05122 0.19274
O6 0.02132 -0.05525 -0.14353
O7 0.09524 -0.07117 0.10483
O8 -0.08527 0.03615 0.12663
O9 -0.15362 0.00596 -0.17518
O10 0.00274 0.08917 0.06014
O11 0.07324 0.09086 -0.02634
O12 0.08187 -0.02511 -0.13277
O13 0.12144 -0.11175 0.06944
V1 0.51367 -0.04341 -0.24894
Mn1 0.07364 0.02259 0.09689
Mn2 -0.16024 0.06959 0.08373
Mn3 -0.17244 -0.02563 -0.07946
Sb1 0.05280 -0.00537 -0.02642
Sb2 -0.19316 0.07392 0.00364
Sb3 0.29668 -0.06726 -0.05012

strain xz -2%
b1 7×7×4 0.42732369 88.84902573 89.27634942
b2 7×7×4 0.32567673 93.30530875 93.63098548
b3 7×7×4 -0.58247273 80.55210840 79.96963567
stress 0.3177 -0.0070 -0.0558 -0.0939 -3.0390 0.1773
O1 -0.03253 0.04096 -0.21339
O2 0.08491 0.06442 -0.07621
O3 0.10268 -0.13448 0.03263
O4 0.10408 -0.07290 0.10364
O5 0.28265 0.05058 -0.17498
O6 -0.00597 0.04839 0.13790
O7 -0.10203 0.07759 -0.10468
O8 0.08040 -0.03076 -0.11654
O9 0.16180 -0.00664 0.18998
O10 -0.00252 -0.07283 -0.05304
O11 -0.07307 -0.09292 0.00935
O12 -0.07605 0.02122 0.12268
O13 -0.13520 0.12722 -0.07255
V1 -0.47730 0.05043 0.22549
Mn1 -0.07956 -0.02973 -0.09289
Mn2 0.15227 -0.07394 -0.07560
Mn3 0.17672 0.02855 0.08082
Sb1 -0.05738 0.01470 0.03494
Sb2 0.19795 -0.07032 0.00717
Sb3 -0.30186 0.06044 0.03526

strain xy +2%
b1 7×7×4 0.43479392 88.84902573 89.28381965
b2 7×7×4 0.32133881 93.30530875 93.62664757
b3 7×7×4 -0.58171012 80.55210840 79.97039829
stress 0.0364 -0.1867 -0.0305 0.0777 -0.1942 2.4468
O1 -0.12268 0.25181 0.00673
O2 -0.00215 0.16162 -0.06595
O3 0.17550 0.00032 0.18878
O4 -0.00761 -0.18849 0.07544
O5 0.13417 0.02639 -0.06394
O6 0.03947 -0.05145 -0.11445
O7 0.01496 0.19668 -0.07902
O8 0.04266 0.17761 0.04367
O9 0.06591 -0.14617 -0.01936
O10 -0.13568 -0.01834 0.14794
O11 0.15824 -0.18332 0.04781
O12 -0.05865 -0.17826 -0.04524
O13 -0.17529 0.04719 -0.18585
V1 -0.06250 0.07764 0.07567
Mn1 0.00459 0.04297 0.11570
Mn2 -0.03678 -0.00161 0.06601
Mn3 0.02791 -0.02215 -0.12626
Sb1 -0.11741 -0.14205 -0.07557
Sb2 0.09650 0.04433 0.27714
Sb3 -0.04117 -0.09472 -0.26928

strain xy -2%
b1 7×7×4 0.42651346 88.84902573 89.27553919
b2 7×7×4 0.32460468 93.30530875 93.62991344
b3 7×7×4 -0.58148511 80.55210840 79.97062329
stress -0.2446 -0.0374 -0.0872 -0.0490 0.1897 -2.4544
O1 0.11543 -0.23632 -0.01255
O2 -0.01875 -0.16260 0.07055
O3 -0.17219 -0.00122 -0.18480
O4 0.02921 0.19020 -0.08013
O5 -0.13949 -0.03271 0.06997
O6 -0.03776 0.05099 0.11219
O7 -0.03291 -0.20165 0.08315
O8 -0.05634 -0.18628 -0.04532
O9 -0.05535 0.14049 0.02443
O10 0.14136 0.01981 -0.14633
O11 -0.14120 0.17357 -0.04999
O12 0.07319 0.18817 0.04670
O13 0.16682 -0.04521 0.17690
V1 0.05660 -0.08234 -0.07834
Mn1 -0.00132 -0.04042 -0.12084
Mn2 0.04411 0.00700 -0.05890
Mn3 -0.03099 0.01879 0.13218
Sb1 0.11583 0.14856 0.06473
Sb2 -0.09577 -0.04573 -0.28300
Sb3 0.03955 0.09690 0.27939
```

A change of one cycle is a polarisation of one electron's charge times that vector over the volume. For the strain xy the phases change by 0.00828, -0.00327, -0.00023 over 4%. Multiplying by the unstrained vectors, dividing by 236.74 Å³ and by the strain, and taking 1 e/Å² as 16.022 C/m² gives 0.067, -0.029, -0.003 C/m² along x, y and z. Here and below a 3×6 matrix has the polarisation along x, y and z as rows and the strains xx, yy, zz, yz, xz and xy as columns. With the atoms held, and averaged over the symmetry, the piezoelectric tensor e in C/m² is:

```
 0.027  -0.032   0.036   0.002   0.057   0.067
 0.048  -0.018   0.019  -0.011  -0.042  -0.029
 0.037  -0.024   0.061   0.051   0.027  -0.003
```

Real atoms don't stay put. The strain's forces on them, Λ, shift them by Φ⁻¹Λ, where Φ is the force constants, and the Born charges turn those shifts into a polarisation. The shifts, in Å for a strain of 1, are the following for one atom of each site, along x, y and z:

| Site | xx | yy | zz | yz | xz | xy |
| --- | --- | --- | --- | --- | --- | --- |
| O1 | 1.68 0.30 -0.25 | 0.47 -0.41 0.15 | 0.80 0.84 0.82 | 0.09 0.60 0.06 | 0.09 -0.08 0.46 | -0.16 0.67 -0.12 |
| O2 | 0.30 -0.10 -0.16 | 0.00 -0.26 0.32 | 0.26 0.53 0.48 | -0.07 -0.04 0.02 | 0.04 -0.26 0.21 | -0.19 0.64 -0.07 |
| O3 | 0.04 0.29 -0.40 | -0.71 0.49 0.36 | -1.63 0.02 1.55 | -0.02 0.24 0.46 | 0.20 0.60 -0.33 | 0.29 -0.39 0.05 |
| O4 | -0.90 0.01 -0.19 | -0.38 -0.27 0.79 | -0.37 -0.12 0.31 | -0.12 -0.10 0.20 | -0.08 0.06 -1.10 | -0.02 -1.05 -0.08 |
| O5 | 0.55 0.16 0.24 | 0.31 0.74 -0.66 | 0.36 0.11 -0.28 | 0.11 -0.49 0.01 | -0.01 -0.01 0.47 | 0.73 0.45 0.46 |
| O6 | -0.15 -0.10 0.11 | 0.45 0.11 0.36 | 0.20 -0.21 0.56 | -0.09 -0.05 0.20 | -0.15 -0.14 -0.40 | 0.14 -0.31 0.07 |
| O7 | 0.54 0.19 0.42 | 0.48 -0.25 -1.06 | 0.59 -0.92 -0.91 | 0.16 -0.01 -0.42 | 0.23 -0.27 0.77 | -0.22 1.13 0.33 |
| O8 | 0.47 -0.01 -0.15 | 0.02 0.04 0.12 | -1.06 -0.26 -1.71 | -0.13 -0.32 -0.39 | -0.04 -0.03 0.66 | -0.08 0.53 -0.08 |
| O9 | -0.82 0.02 0.27 | -0.33 0.72 -0.02 | 0.37 0.38 -1.35 | -0.01 -0.60 -0.07 | -0.31 -0.11 -0.68 | 0.15 -0.72 -0.34 |
| O10 | -0.56 -0.72 -0.12 | -0.88 -0.67 -0.91 | -1.55 -0.59 -2.05 | -0.19 -0.24 -0.51 | 0.30 0.54 0.02 | -0.45 -0.46 0.05 |
| O11 | -0.62 0.28 0.75 | -0.57 1.44 0.12 | 0.21 0.89 1.44 | 0.14 0.23 0.71 | 0.48 0.28 -0.11 | 0.35 -0.51 0.35 |
| O12 | -0.73 0.14 -0.22 | 0.23 -0.63 0.14 | 1.16 -0.82 1.60 | 0.29 0.12 0.36 | 0.00 -0.18 -0.58 | -0.05 -0.61 -0.16 |
| O13 | -0.10 -0.28 0.08 | 0.65 -0.39 0.31 | 0.97 -0.15 -0.54 | 0.03 0.16 -0.40 | -0.41 -0.45 0.54 | -0.33 0.50 -0.22 |
| V1 | -0.25 0.03 0.65 | 0.52 0.31 -0.45 | 0.23 0.26 0.13 | 0.20 -0.39 0.04 | 0.59 -0.18 -0.08 | 0.26 0.18 -0.11 |
| Mn1 | 0.27 0.19 0.91 | 0.40 -1.19 -1.25 | 0.53 -0.13 -0.21 | 0.46 -0.16 0.43 | 0.88 0.49 1.13 | 0.19 0.70 0.83 |
| Mn2 | 0.43 0.03 -0.42 | 0.20 -0.54 0.57 | 0.30 0.60 0.31 | 0.01 0.21 0.16 | -0.36 0.14 0.22 | -0.31 0.36 0.08 |
| Mn3 | 0.08 -0.31 -1.64 | -0.40 0.80 0.70 | -1.03 0.24 0.21 | -0.84 0.66 -0.64 | -1.56 -0.22 -0.87 | 0.26 -0.75 -0.83 |
| Sb1 | -0.10 -0.18 0.08 | -0.47 0.48 0.33 | -0.18 0.25 0.05 | -0.05 0.35 0.02 | 0.22 -0.09 -0.14 | -0.46 -0.22 -0.08 |
| Sb2 | -0.15 0.10 -0.38 | 0.39 -0.28 0.83 | 0.18 -0.46 -0.03 | 0.35 0.34 -0.27 | -0.56 0.06 -0.15 | -0.02 0.11 0.04 |
| Sb3 | 0.03 -0.05 0.42 | -0.38 -0.24 -0.76 | -0.31 -0.47 -0.37 | -0.33 -0.49 0.04 | 0.45 -0.16 -0.03 | -0.06 -0.26 -0.17 |

They add this to e, in C/m²:

```
 0.066   0.144  -0.100  -0.077   0.047  -0.179
-0.090  -0.280  -0.023   0.171  -0.047   0.077
 0.002   0.073  -0.087  -0.151  -0.040  -0.092
```

So the whole tensor is:

```
 0.093   0.113  -0.064  -0.075   0.104  -0.111
-0.042  -0.297  -0.004   0.161  -0.090   0.048
 0.039   0.049  -0.025  -0.099  -0.013  -0.095
```

Its largest entry has a size of 0.30 ± 0.01 C/m². None of the tests changes it in these digits.

The same shifts lower the elastic constants by ΛᵀΦ⁻¹Λ/V, from a mean of 332.1 GPa for C₁₁, C₂₂ and C₃₃ with the atoms held to 232.4. At zero field, in GPa, they are:

```
227.3  106.1  114.2   -3.4  -17.3    7.7
106.1  254.2   98.0   -1.9   -3.2   10.5
114.2   98.0  215.8  -16.0   -8.3    6.9
 -3.4   -1.9  -16.0   74.6    2.4   -6.5
-17.3   -3.2   -8.3    2.4   74.9   -3.5
  7.7   10.5    6.9   -6.5   -3.5   56.0
```

The response to a stress is d = e C⁻¹, in pC/N:

```
 0.78   0.58  -0.95  -1.39   1.43  -2.16
 0.06  -1.53   0.74   2.43  -1.19   1.26
 0.29   0.32  -0.48  -1.58  -0.19  -1.93
```

Over all directions, the largest longitudinal coefficient, the charge on two faces for a force across them, is 3.2 ± 0.1 pC/N, along (0.53, -0.76, 0.37). Worked out again, it changes by 0.01 with every frequency raised by 0.02%, as the tests moved the first frozen mode, with its noise added in quadrature. The strained cells' mesh, cutoff and step weren't tested, and aren't in these error bars. In Kelvin's form, which doubles the shear constants, the lowest eigenvalue of the elastic constants is 100.5 GPa.

The log of the vibrations tells of the spins and the U.

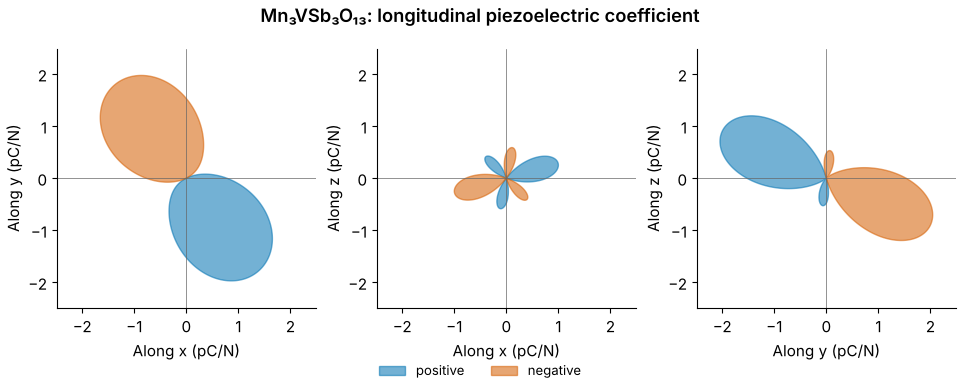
The longitudinal piezoelectric coefficient of polymorph F3 of Mn3VSb3O13 in the three Cartesian planes. The distance from the centre is its size along that direction, and the colour its sign. A plane that looks empty has almost none.

## Polarisation

The point group 1 is polar. A polarisation has a meaning only against a non-polar reference, and the nearest centrosymmetric arrangement that was found in this cell needs an atom to move by 1.29 Å, so none is given.

## Second harmonics

The second-harmonic coefficients weren't calculated in these runs, since third-order perturbation theory was used only without spin.

The error bars are numerical, and rounded up. They leave out the functional's own error, which is usually the larger, and all effects of temperature.

These are this log's own runs. The modes and the unstrained crystal's tensors are from those of the earlier logs, whose wall times name their builds.

```
Our DFT code, r²SCAN+rVV10+U with spin, the stress and forces of a strained cell: 20 atoms (P1 at rest), 7×7×4 k-points, 500 eV, 35 s (median of 12 runs) on one NVIDIA H100 GPU
```

## Limits

All values are at 0 K, for a single domain.

Further known sources of error: a numerical error that none of the above covers.
